# Growing a film: the amorphous limit and substrates: NaFeCuO2, polymorph S1

The nominal charges in NaFeCuO2 are Na +1, Fe +2, Cu +1 and O -2.

Five copies of S1, of 120 atoms each, were melted in the learned potential at 2000 K, which is superheated and no melting point, and held there for 8 ps. Each liquid was relaxed as it stood, and also cooled from 1500 to 400 K at 34.4 K/ps and then relaxed.

To melt it, the crystal was expanded and heated in steps. The slowest element's mean square displacement in each step, as the median of the five, and then in each held liquid over its second half:
```
1200 K  0.81 Å²
1600 K  1.04 Å²
2000 K  5.72 Å²
in the liquids: 6.1 6.9 7.6 9.7 8.1 Å²
```

Energies in meV/atom at 0 K. Strongest Bragg peak (S1 has 1.00; above 0.5 not counted as a glass). Share of the nominal anions bonded to another one.
```
melt  quench   E - E(S1)  V/V(S1)  Bragg peak  paired anions
   1  at once     +135.7     1.18        0.17           0.00
   2  at once     +139.9     1.19        0.23           0.00
   3  at once     +132.7     1.18        0.20           0.00
   4  at once     +144.3     1.20        0.19           0.00
   5  at once     +153.6     1.18        0.19           0.00
   1  cooled      +117.5     1.22        0.19           0.00
   2  cooled       +89.9     1.18        0.23           0.00
   3  cooled       +91.7     1.14        0.24           0.00
   4  cooled      +103.6     1.22        0.15           0.00
   5  cooled       +99.0     1.18        0.16           0.00
at once: 5 glasses, lowest +132.7, mean +141.2, standard deviation 8.2
cooled: 5 glasses, lowest +89.9, mean +100.3, standard deviation 11.1
```

The samples are small and were cooled in picoseconds, so a real amorphous film would lie lower, and the limit is an upper bound. The standard deviation is between melts, and leaves out the error of the potential. Only lattices were compared, with nothing calculated of the interface or of reactions at it. Matches in large cells often arise by chance.

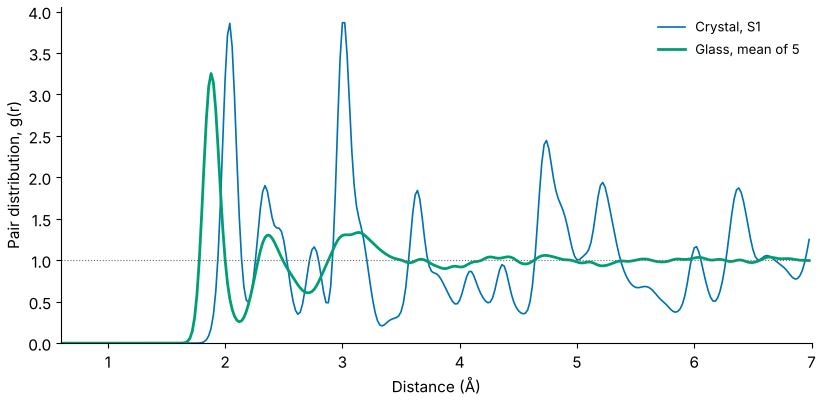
The pair distribution of all atoms in S1 and in the cooled glasses, broadened by 0.05 Å.

Each close polymorph's matches follow. Planes are indexed in the conventional cell on the first line, and a positive strain stretches the film.

```
S1: Cm, a b c 30.575 3.006 15.698, angles 90.0 104.1 90.0, from DFT
substrate  face        film plane  cells, film:substrate  area (Å²)  film's strains (%)
MgO        (1 1 1)     (1 0 0)                       1:6       45.5  -1.51 -2.01
SiC        (0 0 0 1)   (1 0 0)                       1:6       49.1  +2.27 +1.75
BaF2       (0 0 1)     (1 0 0)                       2:5       95.0  +2.56 -1.81
TiO2       (1 1 0)     (2 0 -1)                      2:6      114.8  +1.99 -1.82
MgF2       (1 1 0)     (2 0 -1)                      2:6      118.1  +2.26 +0.80
substrates that match: 5 of 29
```

```
S47: Cm, a b c 30.734 3.013 15.731, angles 90.0 105.1 90.0, from DFT
substrate  face        film plane  cells, film:substrate  area (Å²)  film's strains (%)
SiC        (0 0 0 1)   (1 0 0)                       1:6       49.1  +2.01 +1.53
MgO        (1 1 1)     (1 0 0)                       1:6       45.5  -1.76 -2.22
AlN        (0 0 0 1)   (1 0 0)                       1:6       50.0  +2.93 +2.44
BaF2       (0 0 1)     (1 0 0)                       2:5       95.0  +2.31 -2.01
TiO2       (1 1 0)     (1 0 0)                       2:5       95.6  +2.99 -2.06
substrates that match: 5 of 29
```

```
S59: Cm, a b c 29.877 3.005 15.708, angles 90.0 93.7 90.0, from DFT
substrate  face        film plane  cells, film:substrate  area (Å²)  film's strains (%)
MgO        (1 1 1)     (1 0 0)                       1:6       45.5  -1.50 -2.07
SiC        (0 0 0 1)   (1 0 0)                       1:6       49.1  +2.28 +1.68
MgF2       (1 1 0)     (1 0 -1)                      1:5       98.4  +0.82 -1.04
TiO2       (1 1 0)     (1 0 -1)                      1:5       95.6  -1.30 -1.80
BaF2       (0 0 1)     (1 0 0)                       2:5       95.0  +2.58 -1.87
substrates that match: 5 of 29
```

```
S33: Cm, a b c 30.188 3.000 15.660, angles 90.0 104.4 90.0, from DFT
substrate  face        film plane  cells, film:substrate  area (Å²)  film's strains (%)
MgO        (1 1 1)     (1 0 0)                       1:6       45.5  -1.31 -1.77
SiC        (0 0 0 1)   (1 0 0)                       1:6       49.1  +2.48 +2.00
BaF2       (0 0 1)     (1 0 0)                       2:5       95.0  +2.78 -1.56
substrates that match: 3 of 29
```

```
S10: Pm, a b c 14.816 3.006 15.688, angles 90.0 98.1 90.0, from DFT
substrate  face        film plane  cells, film:substrate  area (Å²)  film's strains (%)
MgO        (0 0 1)     (0 0 1)                       1:5       43.8  -0.09 -1.50
SiC        (0 0 0 1)   (1 0 0)                       1:6       49.1  +2.28 +1.81
MgF2       (1 1 0)     (1 0 -1)                      1:3       59.1  +0.81 -2.56
TiO2       (1 1 0)     (1 0 -1)                      1:3       57.4  -1.81 -2.82
InP        (0 0 1)     (0 0 1)                       2:5       86.6  -0.67 -2.07
BaF2       (0 0 1)     (1 0 0)                       2:5       95.0  +2.58 -1.74
substrates that match: 6 of 29
```

```
S61: Pm, a b c 14.697 2.996 15.517, angles 90.0 100.8 90.0, from DFT
substrate  face        film plane  cells, film:substrate  area (Å²)  film's strains (%)
MgO        (0 0 1)     (0 0 1)                       1:5       43.8  +0.71 -1.18
SiC        (0 0 0 1)   (1 0 0)                       1:6       49.1  +2.94 +2.61
MgF2       (1 1 0)     (1 0 -1)                      1:3       59.1  +1.21 +1.14
TiO2       (1 1 0)     (1 0 -1)                      1:3       57.4  +0.94 -1.49
InP        (0 0 1)     (0 0 1)                       2:5       86.6  +0.13 -1.75
BaF2       (0 0 1)     (1 0 0)                       2:5       95.0  +2.91 -0.66
substrates that match: 6 of 29
```

```
S7: Cm, a b c 30.282 2.999 15.689, angles 90.0 96.6 90.0, from DFT
substrate  face        film plane  cells, film:substrate  area (Å²)  film's strains (%)
MgO        (1 1 1)     (1 0 0)                       1:6       45.5  -1.27 -1.95
SiC        (0 0 0 1)   (1 0 0)                       1:6       49.1  +2.52 +1.81
MgF2       (1 1 0)     (1 0 -1)                      1:5       98.4  +1.05 +0.10
TiO2       (1 1 0)     (1 0 -1)                      1:5       95.6  -0.17 -1.58
BaF2       (0 0 1)     (1 0 0)                       2:5       95.0  +2.81 -1.75
substrates that match: 5 of 29
```

```
S52: P1, a b c 2.992 15.262 15.703, angles 81.2 89.9 87.0, from DFT
substrate  face        film plane  cells, film:substrate  area (Å²)  film's strains (%)
MgO        (1 1 1)     (0 1 0)                       1:6       45.5  -1.05 -2.04
SiC        (0 0 0 1)   (0 1 0)                       1:6       49.1  +2.75 +1.72
MgF2       (1 1 0)     (0 2 1)                       1:5       98.4  +1.80 -1.25
TiO2       (1 1 0)     (0 2 1)                       1:5       95.6  -0.05 -2.31
substrates that match: 4 of 29
```

```
S8: Cm, a b c 30.536 3.007 15.701, angles 90.0 103.3 90.0, from DFT
substrate  face        film plane  cells, film:substrate  area (Å²)  film's strains (%)
MgO        (1 1 1)     (1 0 0)                       1:6       45.5  -1.54 -2.03
SiC        (0 0 0 1)   (1 0 0)                       1:6       49.1  +2.24 +1.73
BaF2       (0 0 1)     (1 0 0)                       2:5       95.0  +2.53 -1.82
MgF2       (1 1 0)     (2 0 -1)                      2:6      118.1  +1.43 +0.77
TiO2       (1 1 0)     (2 0 -1)                      2:6      114.8  +1.16 -1.85
substrates that match: 5 of 29
```

```
S9: Cm, a b c 29.324 2.992 15.634, angles 90.0 92.8 90.0, from DFT
substrate  face        film plane  cells, film:substrate  area (Å²)  film's strains (%)
MgO        (1 1 1)     (1 0 0)                       1:6       45.5  -1.05 -1.61
SiC        (0 0 0 1)   (1 0 0)                       1:6       49.1  +2.74 +2.17
MgF2       (1 1 0)     (1 0 -1)                      1:5       98.4  +1.27 -0.21
TiO2       (1 1 0)     (1 0 -1)                      1:5       95.6  -0.48 -1.36
substrates that match: 4 of 29
```

```
S6: Pm, a b c 15.623 2.993 16.023, angles 90.0 109.9 90.0, from DFT
substrate  face        film plane  cells, film:substrate  area (Å²)  film's strains (%)
MgO        (1 1 1)     (0 0 1)                       1:6       45.5  -1.08 -1.54
SiC        (0 0 0 1)   (0 0 1)                       1:6       49.1  +2.71 +2.24
MgF2       (1 1 0)     (1 0 1)                       1:4       78.8  +1.24 +0.31
TiO2       (1 1 0)     (1 0 1)                       1:4       76.5  +0.04 -1.39
InP        (0 0 1)     (1 0 -1)                      2:6      104.0  -1.65 -2.80
substrates that match: 5 of 29
```

```
S2: Cm, a b c 31.135 2.999 15.655, angles 90.0 104.0 90.0, from DFT
substrate  face        film plane  cells, film:substrate  area (Å²)  film's strains (%)
MgO        (1 1 1)     (1 0 0)                       1:6       45.5  -1.30 -1.74
SiC        (0 0 0 1)   (1 0 0)                       1:6       49.1  +2.49 +2.03
BaF2       (0 0 1)     (1 0 0)                       2:5       95.0  +2.79 -1.54
MgF2       (1 1 0)     (2 0 -1)                      2:6      118.1  +1.42 +1.02
TiO2       (1 1 0)     (2 0 -1)                      2:6      114.8  +1.15 -1.60
substrates that match: 5 of 29
```

```
S5: P1, a b c 2.997 15.554 15.647, angles 76.7 89.9 85.2, from DFT
substrate  face        film plane  cells, film:substrate  area (Å²)  film's strains (%)
MgO        (1 1 1)     (0 1 0)                       1:6       45.5  -1.19 -1.71
SiC        (0 0 0 1)   (0 1 0)                       1:6       49.1  +2.60 +2.06
BaF2       (0 0 1)     (0 1 0)                       2:5       95.0  +2.88 -1.48
MgF2       (1 1 0)     (0 1 1)                       2:6      118.1  +1.62 +0.43
TiO2       (1 1 0)     (0 1 1)                       2:6      114.8  +0.81 -1.66
substrates that match: 5 of 29
```

Those substrates' conventional cells, in Å, as relaxed in r²SCAN+rVV10:
```
MgO      Fm-3m     4.187 4.187 4.187
SiC      P6_3mc    3.074 3.074 10.063
BaF2     Fm-3m     6.166 6.166 6.166
TiO2     P4_2/mnm  4.583 4.583 2.951
MgF2     P4_2/mnm  4.595 4.595 3.030
AlN      P6_3mc    3.101 3.101 4.969
InP      F-43m     5.887 5.887 5.887
```
